# Growing a film: the amorphous limit and substrates: NaTi3Al3Br4Cl18, polymorph F1

The nominal charges in NaTi3Al3Br4Cl18 are Na +1, Ti +4, Al +3, Br -1 and Cl -1.

Five copies of S1, of 116 atoms each, were melted in the learned potential at 1200 K, which is superheated and no melting point, and held there for 8 ps. Each liquid was relaxed as it stood, and also cooled from 900 to 240 K at 20.6 K/ps and then relaxed.

To melt it, the crystal was expanded and heated in steps. The slowest element's mean square displacement in each step, as the median of the five, and then in each held liquid over its second half:
```
1200 K  4.96 Å²
in the liquids: 6.5 4.7 5.6 7.5 5.3 Å²
```

Energies in meV/atom at 0 K. Strongest Bragg peak (S1 has 0.90; above 0.5 not counted as a glass). Share of the nominal anions bonded to another one.
```
melt  quench   E - E(S1)  V/V(S1)  Bragg peak  paired anions
   1  at once      +18.9     1.03        0.15           0.00
   2  at once      +19.5     1.09        0.29           0.00
   3  at once      +21.7     1.07        0.13           0.00
   4  at once      +24.8     1.11        0.18           0.00
   5  at once      +19.2     1.05        0.17           0.00
   1  cooled       +15.1     1.06        0.15           0.00
   2  cooled       +16.1     1.07        0.13           0.00
   3  cooled       +19.1     1.07        0.20           0.00
   4  cooled       +18.4     1.10        0.16           0.00
   5  cooled       +18.2     1.08        0.21           0.00
at once: 5 glasses, lowest +18.9, mean +20.8, standard deviation 2.5
cooled: 5 glasses, lowest +15.1, mean +17.4, standard deviation 1.7
```

The samples are small and were cooled in picoseconds, so a real amorphous film would lie lower, and the limit is an upper bound. The standard deviation is between melts, and leaves out the error of the potential. Only lattices were compared, with nothing calculated of the interface or of reactions at it. Matches in large cells often arise by chance.

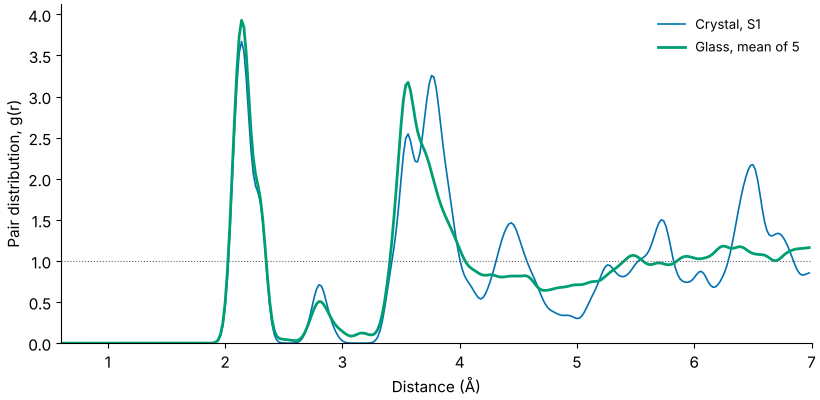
The pair distribution of all atoms in S1 and in the cooled glasses, broadened by 0.05 Å.

Each close polymorph's matches follow. Planes are indexed in the conventional cell on the first line, and a positive strain stretches the film.

```
F1: P1, a b c 6.527 9.283 14.500, angles 94.7 96.0 92.0, from DFT, at this ordering's positions with shared sites taken as one
substrate  face        film plane  cells, film:substrate  area (Å²)  film's strains (%)
CdTe       (1 1 0)     (0 0 1)                       1:2       60.2  +1.49 -2.07
Cu         (1 1 1)     (0 0 1)                      1:11       60.4  +2.19 -2.40
substrates that match: 2 of 29
```

```
F3: P1, a b c 9.310 13.311 15.492, angles 69.7 75.1 83.0, from DFT, at this ordering's positions with shared sites taken as one
substrates that match: 0 of 29
```

```
F2: P1, a b c 6.490 16.526 17.964, angles 64.7 86.7 85.0, from DFT, at this ordering's positions with shared sites taken as one
substrate  face        film plane  cells, film:substrate  area (Å²)  film's strains (%)
MgF2       (1 1 0)     (0 1 1)                       1:6      118.1  +0.66 -2.19
substrates that match: 1 of 29
```

```
S424: P1, a b c 6.595 9.528 14.364, angles 101.0 96.8 97.5, from DFT
substrate  face        film plane  cells, film:substrate  area (Å²)  film's strains (%)
MgO        (0 0 1)     (0 0 1)                       1:7       61.3  +0.44 -1.96
ZnO        (0 0 0 1)   (0 1 0)                      1:10       90.4  -1.76 -2.18
substrates that match: 2 of 29
```

```
S370: P1, a b c 6.551 9.385 14.503, angles 100.9 95.1 96.2, from DFT
substrate  face        film plane  cells, film:substrate  area (Å²)  film's strains (%)
MgO        (0 0 1)     (0 0 1)                       1:7       61.3  +2.03 -1.63
CaF2       (1 1 0)     (0 1 -1)                      1:5      103.6  +1.36 +0.33
Si         (1 1 0)     (0 1 -1)                      1:5      104.4  +1.77 +0.73
GaP        (1 1 0)     (0 1 -1)                      1:5      104.6  +1.86 +0.82
substrates that match: 4 of 29
```

```
S434: P1, a b c 9.330 13.114 15.684, angles 71.2 74.8 83.6, from DFT
substrates that match: 0 of 29
```

```
S532: P1, a b c 6.472 9.449 14.643, angles 99.3 98.9 96.1, from DFT
substrate  face        film plane  cells, film:substrate  area (Å²)  film's strains (%)
MgO        (0 0 1)     (0 0 1)                       1:7       61.3  +2.87 -1.92
TiO2       (0 0 1)     (0 1 -1)                      1:5      105.0  +2.81 +0.13
substrates that match: 2 of 29
```

```
S338: P1, a b c 6.455 9.262 14.776, angles 95.7 92.2 91.9, from DFT
substrate  face        film plane  cells, film:substrate  area (Å²)  film's strains (%)
CdTe       (1 1 0)     (0 0 1)                       1:2       60.2  +2.15 -1.41
MgF2       (1 1 0)     (0 0 1)                       1:3       59.1  +1.50 -2.61
TiO2       (1 1 0)     (0 1 0)                       1:5       95.6  +2.14 -1.75
substrates that match: 3 of 29
```

```
S348: P1, a b c 7.455 9.274 12.594, angles 93.9 90.8 103.3, from DFT
substrate  face        film plane  cells, film:substrate  area (Å²)  film's strains (%)
Pt         (1 1 1)     (0 1 0)                      1:14       93.6  +1.26 -1.57
substrates that match: 1 of 29
```

Those substrates' conventional cells, in Å, as relaxed in r²SCAN+rVV10:
```
CdTe     F-43m     6.523 6.523 6.523
Cu       Fm-3m     3.561 3.561 3.561
MgF2     P4_2/mnm  4.595 4.595 3.030
MgO      Fm-3m     4.187 4.187 4.187
ZnO      P6_3mc    3.231 3.231 5.201
CaF2     Fm-3m     5.413 5.413 5.413
Si       Fd-3m     5.434 5.434 5.434
GaP      F-43m     5.439 5.439 5.439
TiO2     P4_2/mnm  4.583 4.583 2.951
Pt       Fm-3m     3.929 3.929 3.929
```
